# Local structure and the atoms' vibrations: CeCr2AgO8, polymorph S1

The nominal charges in CeCr2AgO8 are Ce +3, Cr +6, Ag +1 and O -2.

The phonons here are calculated in the learned interatomic potential that was used for the structure search.

Total scattering and X-ray absorption fine structure see distances between atoms, blurred by vibration. Neighbours tend to move together, so the blur is less than their separate motions would give. For two atoms joined by the unit vector d, the mean square relative displacement is σ² = d·U₁·d + d·U₂·d − 2⟨(d·u₁)(d·u₂)⟩, where U is an atom's own mean square displacement and the last term is summed over all the phonons with their phases.

## Polymorph S1

The phonons are the learned potential's, from a supercell of 3072 atoms and a mesh of 10×8×8 wave vectors. Distances are those of its static structure, with no thermal expansion.

### Near contacts

Each row is a set of contacts that symmetry makes equal, in the first shell of its two elements. Two elements are listed if their shortest distance is within 1.25 times the larger of their nearest-neighbour distances. A shell ends at the widest gap in their distances that begins within 1.35 times the shortest. σ² is in Å². The last column is the share of the two atoms' separate motion at 300 K that their moving together removes.

| Pair | Length (Å) | In the primitive cell | σ² at 20 K | σ² at 100 K | σ² at 200 K | σ² at 300 K | σ² at 450 K | σ² at 600 K | Correlation |
| --- | --- | --- | --- | --- | --- | --- | --- | --- | --- |
| Cr–O | 1.632 | 2 | 0.0015 | 0.0015 | 0.0016 | 0.0016 | 0.0018 | 0.0021 | 91% |
| Cr–O | 1.636 | 2 | 0.0015 | 0.0015 | 0.0015 | 0.0016 | 0.0018 | 0.0020 | 90% |
| Cr–O | 1.637 | 2 | 0.0015 | 0.0015 | 0.0016 | 0.0016 | 0.0018 | 0.0020 | 90% |
| Cr–O | 1.652 | 2 | 0.0016 | 0.0016 | 0.0016 | 0.0017 | 0.0019 | 0.0022 | 91% |
| Cr–O | 1.654 | 2 | 0.0016 | 0.0016 | 0.0016 | 0.0017 | 0.0019 | 0.0022 | 89% |
| Cr–O | 1.661 | 2 | 0.0016 | 0.0016 | 0.0017 | 0.0018 | 0.0020 | 0.0023 | 88% |
| Cr–O | 1.666 | 2 | 0.0017 | 0.0017 | 0.0017 | 0.0018 | 0.0020 | 0.0023 | 90% |
| Cr–O | 1.675 | 2 | 0.0017 | 0.0017 | 0.0017 | 0.0018 | 0.0021 | 0.0024 | 87% |
| Ag–O | 2.312 | 2 | 0.0040 | 0.0049 | 0.0070 | 0.0096 | 0.0137 | 0.0179 | 56% |
| Ag–O | 2.382 | 2 | 0.0049 | 0.0062 | 0.0094 | 0.0130 | 0.0188 | 0.0246 | 49% |
| Ag–O | 2.469 | 2 | 0.0059 | 0.0088 | 0.0145 | 0.0208 | 0.0304 | 0.0402 | 36% |
| Ag–O | 2.484 | 2 | 0.0057 | 0.0097 | 0.0165 | 0.0238 | 0.0350 | 0.0464 | 35% |
| Ag–O | 2.551 | 2 | 0.0061 | 0.0093 | 0.0154 | 0.0221 | 0.0323 | 0.0428 | 37% |
| Ag–O | 2.744 | 2 | 0.0086 | 0.0167 | 0.0300 | 0.0439 | 0.0651 | 0.0865 | 15% |
| Ce–O | 2.415 | 2 | 0.0032 | 0.0036 | 0.0049 | 0.0066 | 0.0092 | 0.0119 | 63% |
| Ce–O | 2.435 | 2 | 0.0032 | 0.0038 | 0.0052 | 0.0070 | 0.0099 | 0.0128 | 57% |
| Ce–O | 2.459 | 2 | 0.0041 | 0.0044 | 0.0059 | 0.0079 | 0.0111 | 0.0144 | 62% |
| Ce–O | 2.499 | 2 | 0.0035 | 0.0041 | 0.0058 | 0.0079 | 0.0111 | 0.0145 | 58% |
| Ce–O | 2.510 | 2 | 0.0039 | 0.0046 | 0.0066 | 0.0089 | 0.0127 | 0.0166 | 53% |
| Ce–O | 2.532 | 2 | 0.0045 | 0.0053 | 0.0074 | 0.0101 | 0.0144 | 0.0189 | 49% |
| Ce–O | 2.575 | 2 | 0.0050 | 0.0059 | 0.0087 | 0.0119 | 0.0171 | 0.0225 | 45% |
| Ce–O | 2.577 | 2 | 0.0047 | 0.0059 | 0.0090 | 0.0126 | 0.0181 | 0.0238 | 40% |
| Ce–O | 2.668 | 2 | 0.0060 | 0.0081 | 0.0128 | 0.0181 | 0.0265 | 0.0349 | 24% |

Where a shell is narrow, a measurement sees its thermal σ² and the static variance of its lengths added together. By kind, and split at any gap of over 0.2 Å, these are:

| Pair | Contacts in the primitive cell | Mean length (Å) | Static variance (Å²) | Thermal σ² at 20 K (Å²) | At 300 K | Range of lengths (Å) | Range of σ² at 300 K |
| --- | --- | --- | --- | --- | --- | --- | --- |
| Cr–O | 16 | 1.652 | 0.0002 | 0.0016 | 0.0017 | 1.632 to 1.675 | 0.0016 to 0.0018 |
| Ag–O | 12 | 2.490 | 0.0187 | 0.0059 | 0.0222 | 2.312 to 2.744 | 0.0096 to 0.0439 |
| Ce–O | 18 | 2.519 | 0.0056 | 0.0042 | 0.0101 | 2.415 to 2.668 | 0.0066 to 0.0181 |

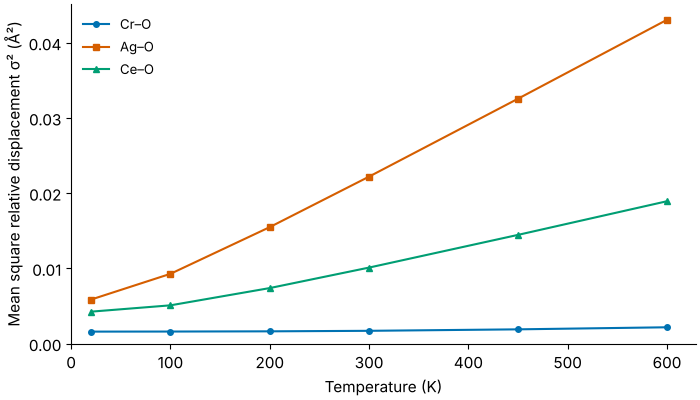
The mean σ² of each kind of near contact in S1. A stiff bond has a small value that rises slowly.

### Pair distribution

Every pair within 13.5 Å adds a Gaussian of variance σ² at its distance. With ρᵢⱼ(r) the pairs of two elements per Å and per atom, each counted from both of its atoms, ρ the atoms per Å³ and w an element's weight, G(r) = Σ wᵢ·wⱼ·ρᵢⱼ(r)/(⟨w⟩²·r) − 4πr·ρ. Here ρ = 1/13.472. For X-rays w is taken as the atomic number, and for neutrons it is the natural element's scattering length in pymatgen's table. At 300 K, in 1/Å²:

| r (Å) | X-rays | neutrons |
| --- | --- | --- |
| 1.20 | −1.12 | −1.12 |
| 1.30 | −1.21 | −1.21 |
| 1.40 | −1.31 | −1.31 |
| 1.50 | −1.39 | −1.39 |
| 1.60 | 0.76 | 1.32 |
| 1.70 | 0.66 | 1.22 |
| 1.80 | −1.66 | −1.66 |
| 1.90 | −1.77 | −1.77 |
| 2.00 | −1.86 | −1.86 |
| 2.10 | −1.88 | −1.88 |
| 2.20 | −1.64 | −1.64 |
| 2.30 | −0.74 | −0.88 |
| 2.40 | 0.92 | 0.34 |
| 2.50 | 1.50 | 1.25 |
| 2.60 | 0.50 | 2.22 |
| 2.70 | −0.51 | 3.44 |
| 2.80 | −1.42 | 1.87 |
| 2.90 | −1.93 | 0.20 |
| 3.00 | −1.95 | 0.10 |
| 3.10 | −1.27 | 0.38 |
| 3.20 | 0.66 | 0.59 |
| 3.30 | 0.39 | 0.15 |
| 3.40 | −0.48 | −0.46 |
| 3.50 | −0.15 | −0.73 |
| 3.60 | 0.28 | −0.77 |
| 3.70 | 1.09 | −0.57 |
| 3.80 | 3.12 | −0.25 |
| 3.90 | 3.45 | −0.44 |
| 4.00 | 1.39 | −0.97 |
| 4.10 | 0.32 | −1.04 |
| 4.20 | 0.38 | −0.76 |
| 4.30 | 0.50 | −0.43 |
| 4.40 | 0.53 | 0.10 |
| 4.50 | 0.96 | 0.78 |
| 4.60 | 1.26 | 1.17 |
| 4.70 | 0.71 | 1.04 |
| 4.80 | −0.20 | 0.63 |
| 4.90 | −0.63 | 0.37 |
| 5.00 | −0.56 | 0.30 |
| 5.10 | −0.74 | 0.05 |
| 5.20 | −1.54 | −0.36 |
| 5.30 | −2.42 | −0.57 |
| 5.40 | −2.81 | −0.54 |
| 5.50 | −2.63 | −0.37 |
| 5.60 | −1.73 | −0.12 |
| 5.70 | −0.15 | 0.15 |
| 5.80 | 0.90 | 0.36 |
| 5.90 | 1.01 | 0.41 |
| 6.00 | 0.70 | 0.31 |
| 6.10 | 0.16 | 0.15 |
| 6.20 | −0.09 | 0.03 |
| 6.30 | −0.14 | −0.12 |
| 6.40 | 0.04 | −0.45 |
| 6.50 | 0.36 | −0.83 |
| 6.60 | 0.46 | −0.92 |
| 6.70 | 0.77 | −0.42 |
| 6.80 | 1.75 | 0.54 |
| 6.90 | 2.34 | 1.30 |
| 7.00 | 1.78 | 1.34 |
| 7.10 | 0.86 | 0.78 |
| 7.20 | 0.66 | 0.04 |
| 7.30 | 0.78 | −0.45 |
| 7.40 | 0.25 | −0.60 |
| 7.50 | −0.87 | −0.57 |
| 7.60 | −1.86 | −0.51 |
| 7.70 | −2.29 | −0.49 |
| 7.80 | −2.27 | −0.47 |
| 7.90 | −1.50 | −0.27 |
| 8.00 | −0.25 | 0.11 |

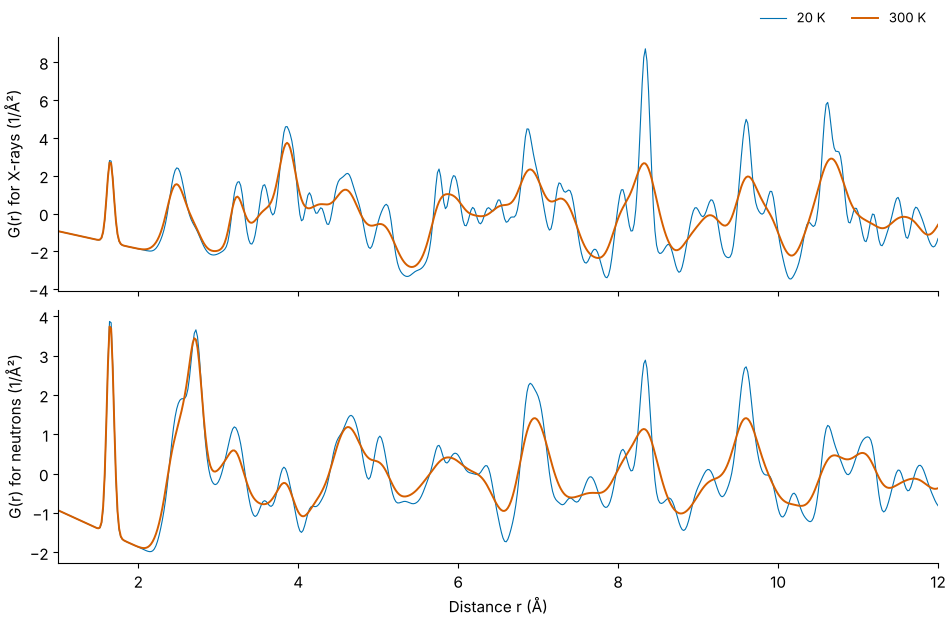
The reduced pair distribution function of S1 at 20 and 300 K, weighted for X-rays and for neutrons. The peaks' widths come from harmonic vibration alone, with no instrument's blur.

### Kinetic energies and isotopes

An atom's kinetic energy K is half of its share of every mode's energy, and its mean force constant is its mass times its mean square angular frequency. K exceeds the classical 3kT/2 by an amount that, when hot, goes as the force constant over the mass, so among one element's sites the stiffest draws the heavy isotopes most. Modes too soft to count elsewhere are given their classical energy here. For a nominal isotope one unit heavier than the element's mean mass m, whether or not it has one, ln β = (K/kT − 3/2)/(m + 1), to first order in the mass. For the first site below at 300 K that is (53.716/25.852 − 1.5)/(16.00 + 1) = 33.99×10⁻³. Between two phases at equilibrium the difference of their 1000 ln β is the vibrational part of the fractionation, per thousand. In the heaviest elements the nucleus's size matters more.

| Element | Atoms | Nearest neighbour (Å) | K at 20 K (meV) | K at 300 K | K at 600 K | Force constant (N/m) | 1000 ln β at 300 K | At 600 K |
| --- | --- | --- | --- | --- | --- | --- | --- | --- |
| O | 2 | 1.661 | 37.835 | 53.716 | 86.018 | 226 | 33.99 | 9.63 |
| O | 2 | 1.654 | 39.056 | 54.565 | 86.537 | 241 | 35.92 | 10.22 |
| O | 2 | 1.666 | 40.677 | 55.100 | 86.763 | 246 | 37.14 | 10.48 |
| O | 2 | 1.637 | 38.968 | 54.923 | 86.843 | 250 | 36.74 | 10.57 |
| O | 2 | 1.652 | 39.116 | 54.674 | 86.602 | 242 | 36.17 | 10.29 |
| O | 2 | 1.675 | 39.987 | 54.726 | 86.562 | 240 | 36.29 | 10.25 |
| O | 2 | 1.632 | 39.914 | 55.523 | 87.191 | 260 | 38.10 | 10.96 |
| O | 2 | 1.636 | 38.914 | 55.004 | 86.899 | 252 | 36.92 | 10.63 |
| Cr | 2 | 1.632 | 40.763 | 57.134 | 88.233 | 939 | 13.40 | 3.90 |
| Cr | 2 | 1.637 | 40.203 | 56.773 | 87.992 | 916 | 13.13 | 3.81 |
| Ag | 2 | 2.312 | 7.182 | 39.336 | 77.838 | 48 | 0.20 | 0.05 |
| Ce | 2 | 2.415 | 11.595 | 40.205 | 78.283 | 163 | 0.39 | 0.10 |

## Limits

As a test, six supercells were drawn from the harmonic phonons' own distribution of displacements, with zero-point motion. This is the rms force that the harmonic constants miss in them, as a share of the whole, at the first of 100, 300 and 600 K where it passes 40%. The test's supercell is smaller than the phonons', and has harmonic constants of its own. A large share need not shift an element's mean frequency much.

| T (K) | All atoms of S1 | O | Cr | Ag | Ce |
| --- | --- | --- | --- | --- | --- |
| 300 | 23% | 24% | 20% | 46% | 31% |

The motion is harmonic, so the peaks are symmetric. These values have no error bar of their own. The potential has no spins, so magnetic order, its heat capacity and its coupling to the lattice are left out. For Ag in S1 46% of the rms force isn't harmonic at 300 K, so that element's motion is rough from there. No separate long-range electric term is added to the phonons, so the splitting of longitudinal from transverse optical modes is missing at Γ and rough near it.
